# The orderings of KH2Pb2AuO4 on framework F1

The nominal charges in KH2Pb2AuO4 are K +1, H +1, Pb +2, Au +1 and O -2. This lists ways in which its elements can be arranged on one framework, each relaxed, atoms and cell together. These energies come from a learned interatomic potential, not from DFT, and are for static structures at zero pressure.

Framework F1 was taken from state S1. In its cell of 40 atoms, K and Au share sites, which gives 70 arrangements. With the shared sites taken as alike it has space group Pc, and 2 symmetry operations map the cell on itself. Symmetry leaves 38 distinct ones, and all were relaxed. In 37 the atoms left the framework as they relaxed. Most random orderings don't keep this framework.

The mean cell, in Å and degrees: a 5.124, b 8.281, c 15.226, α 85.6, β 90.0, γ 90.0
Its other atoms, in fractional coordinates:
H 0.178 0.723 0.999
H 0.968 0.053 0.612
H 0.822 0.223 0.499
H 0.466 0.946 0.889
H 0.323 0.268 0.496
H 0.032 0.553 0.112
H 0.677 0.768 0.996
H 0.534 0.446 0.389
Pb 0.967 0.741 0.602
Pb 0.976 0.357 0.722
Pb 0.468 0.259 0.898
Pb 0.476 0.642 0.778
Pb 0.033 0.241 0.102
Pb 0.024 0.857 0.222
Pb 0.532 0.759 0.398
Pb 0.524 0.142 0.278
O 0.401 0.381 0.764
O 0.903 0.292 0.864
O 0.901 0.618 0.737
O 0.403 0.708 0.636
O 0.959 0.976 0.664
O 0.502 0.816 0.997
O 0.457 0.024 0.837
O 0.001 0.182 0.504
O 0.599 0.881 0.264
O 0.097 0.792 0.364
O 0.099 0.118 0.237
O 0.597 0.208 0.136
O 0.041 0.476 0.164
O 0.498 0.316 0.497
O 0.543 0.524 0.337
O 0.999 0.682 0.004
The shared sites:
1 0.960 0.490 0.932
2 0.961 0.920 0.842
3 0.462 0.082 0.659
4 0.451 0.509 0.568
5 0.040 0.990 0.432
6 0.039 0.420 0.342
7 0.538 0.582 0.159
8 0.549 0.009 0.068

Each line gives the elements on the shared sites in that order, the space group before relaxing if it isn't P1, the number of arrangements that symmetry makes the same as this one, the relaxed volume in Å³/atom, and the energy in meV per atom above the lowest state of KH2Pb2AuO4 that the search found. 

Au K Au K Au K K Au, ×2, 16.80, +43.4, left the framework
K Au K K K Au Au Au, ×2, 17.66, +94.4, left the framework
Au Au K K Au Au K K, Pc, ×1, 17.78, +77.8, left the framework
K Au Au K Au Au K K, ×2, 17.63, +87.7, left the framework
K K K K Au Au Au Au, ×2, 17.01, +63.4, left the framework
K Au K Au K Au K Au, Pc, ×1, 17.94, +79.7, left the framework
K K Au Au K Au Au K, ×2, 16.73, +140.9, left the framework
K K K Au Au Au K Au, ×2, 17.08, +46.6, left the framework
K K Au Au K Au K Au, ×2, 17.26, +73.7, left the framework
Au K K Au K Au K Au, ×2, 16.97, +42.2, left the framework
K K Au Au K K Au Au, Pc, ×1, 17.80, +78.9, left the framework
K K K Au Au Au Au K, ×2, 17.13, +66.3, left the framework
Au Au Au K K Au K K, ×2, 17.47, +63.6, left the framework
K Au Au K Au K K Au, ×2, 17.60, +85.6, left the framework
Au K K K K Au Au Au, ×2, 17.32, +63.3, left the framework
K K Au K K Au Au Au, ×2, 17.84, +86.7, left the framework
Au K Au K Au K Au K, Pc, ×1, 17.76, +83.6, left the framework
Au K Au K Au Au K K, ×2, 16.76, +57.5, left the framework
Au K K Au Au Au K K, ×2, 16.92, +39.7, left the framework
Au K Au Au K K K Au, ×2, 16.67, +32.4, left the framework
K K Au Au Au Au K K, ×2, 17.79, +78.0, left the framework
K K K Au K Au Au Au, ×2, 17.26, +69.4, left the framework
K Au K K Au Au K Au, ×2, 17.27, +70.6, left the framework
Au K Au K K K Au Au, ×2, 17.58, +80.5, left the framework
K K Au K Au Au Au K, ×2, 17.58, +93.8, left the framework
Au K K K Au Au Au K, ×2, 17.42, +71.3, left the framework
Au K Au K K Au K Au, ×2, 16.85, +52.9, left the framework
K Au Au K K Au Au K, Pc, ×1, 17.43, +82.8, left the framework
Au K K K Au Au K Au, ×2, 16.63, +33.8, left the framework
K K Au K Au Au K Au, ×2, 17.21, +81.7, left the framework
Au K K K Au K Au Au, ×2, 16.96, +43.6, left the framework
K Au Au K K Au K Au, ×2, 18.13, +71.2, left the framework
Au Au K K K Au K Au, ×2, 17.64, +78.1, left the framework
K K Au K Au K Au Au, ×2, 17.34, +65.7, left the framework
Au K Au K K Au Au K, ×2, 17.79, +83.2, left the framework
K K Au Au Au K K Au, ×2, 16.83, +39.4, left the framework
Au K Au Au K Au K K, ×2, 17.61, +77.6, left the framework
Au K K Au Au K K Au, Pc, ×1, 16.11, 0.0

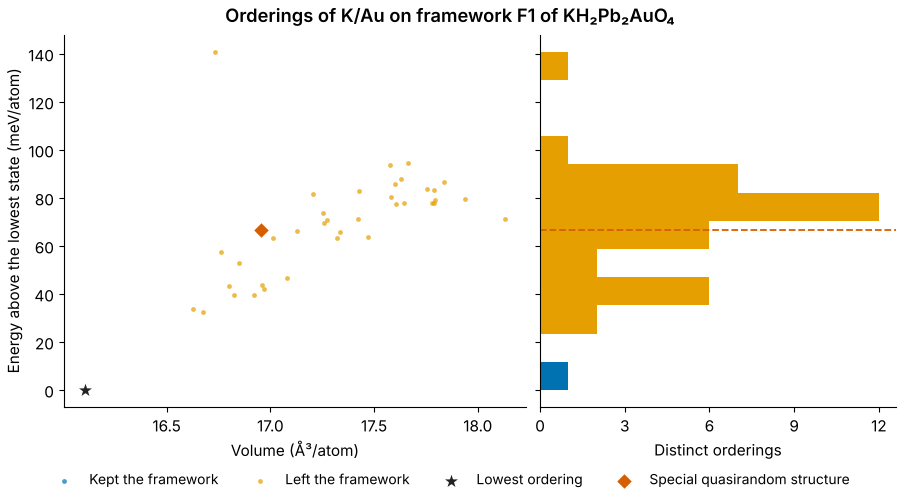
The 38 distinct orderings of K/Au in the 40-atom cell of framework F1 lie from 0.0 to +140.9 meV/atom once relaxed. The special quasirandom structure lies at +66.4. The mean over all arrangements is +68.0. In 37 the atoms left the framework.
